# The melt: density, structure, diffusion, conductivity and viscosity: FeCuNiO3, polymorph F1

The nominal charges in FeCuNiO3 are Fe +2, Cu +2, Ni +2 and O -2.

Classical molecular dynamics of the melt in a learned interatomic potential, with diffusion from mean squared displacements and viscosity from the Green–Kubo relation. A melt has no memory of a polymorph, so this holds for the composition. The box holds 432 atoms for 82 ps, so the melt cannot part into two liquids or lose a gas as a real one might, and diffusion in so small a box is somewhat too slow. The nuclei are classical, and the potential has no explicit electrons.

A box of 432 atoms was melted at 2600 K and drawn out into a cube. Copies were run at 1.05, 1.2 and 1.35 times 1940 K, from which a slab of polymorph F1 showed signs of melting beside its melt in the runs on the crystal. The melting point may lie well below that. Each settled for 12 ps and was measured for 20 ps at zero pressure, and then ran for 50 ps at its mean volume with a weak thermostat. The time step was 2 fs.

A run is left out if it swelled to over 2.5 times the volume of the crystal at rest, as when something boils off, or if its volume drifted steadily by over 6% from the first three tenths of the measured stretch to the last three. So is any run hotter than one that swelled.

| T (K) | Volume over the crystal's | Drift (%) | Kept |
| --- | --- | --- | --- |
| 2040 | 1.22 ± 0.01 | 1.6 | yes |
| 2330 | 1.25 ± 0.01 | -0.4 | yes |
| 2620 | 1.29 ± 0.01 | 1.4 | yes |

## Density and heat capacity

The enthalpy is measured from the crystal at rest, whose volume is 10.48 Å³ per atom. Errors are from five blocks, and are doubled, since a melt's blocks are correlated. The density is 1.66054 × 37.680/V, where 37.680 is the mean atomic mass.

| T set (K) | T found (K) | Enthalpy (meV/atom) | V (Å³/atom) | Density (g/cm³) |
| --- | --- | --- | --- | --- |
| 2040 | 2037 | 897.0 ± 17.1 | 12.76 ± 0.10 | 4.904 ± 0.038 |
| 2330 | 2348 | 1011.4 ± 14.3 | 13.13 ± 0.06 | 4.767 ± 0.023 |
| 2620 | 2641 | 1113.6 ± 8.8 | 13.54 ± 0.14 | 4.622 ± 0.047 |

A melt that is still settling, or boiling, shows a drift. These are successive tenths of each measured stretch, as the enthalpy and V.

| Tenth | 2040 K | 2330 K | 2620 K |
| --- | --- | --- | --- |
| 1 | 877.0, 12.50 | 1025.3, 13.05 | 1096.1, 13.29 |
| 2 | 880.1, 12.79 | 1015.9, 13.27 | 1102.2, 13.45 |
| 3 | 884.0, 12.67 | 1023.6, 13.27 | 1119.2, 13.42 |
| 4 | 887.2, 12.70 | 1037.0, 13.07 | 1115.1, 13.44 |
| 5 | 920.3, 12.82 | 1002.8, 13.01 | 1121.9, 13.66 |
| 6 | 912.5, 12.76 | 991.7, 13.07 | 1117.6, 13.73 |
| 7 | 889.4, 12.79 | 981.1, 13.10 | 1123.2, 13.65 |
| 8 | 881.6, 12.69 | 1004.1, 13.02 | 1124.0, 13.75 |
| 9 | 927.5, 12.95 | 1020.3, 13.16 | 1113.2, 13.48 |
| 10 | 910.0, 12.91 | 1012.7, 13.24 | 1103.0, 13.51 |

A straight line's slope is Σ (T − T̄) y / Σ (T − T̄)², with the temperatures found, and its error is from the points' errors or their scatter, whichever is larger. With y = ln V the expansion is 17.88/182462 = 98 ± 21 × 10⁻⁶/K, and with y the enthalpy the heat capacity is 65443/182462 = 0.3587 meV/K per atom, or 4.16 ± 0.37 k.

## Structure

g(r) is the density of one element's atoms at a distance r from another's, over their mean density. It was gathered in steps of 0.05 Å, and is printed in steps of 0.1 Å from the first that isn't empty.

At 2040 K:

| r (Å) | O–O | O–Fe | O–Ni | O–Cu | Fe–Fe | Fe–Ni | Fe–Cu | Ni–Ni | Ni–Cu | Cu–Cu |
| --- | --- | --- | --- | --- | --- | --- | --- | --- | --- | --- |
| 1.55 | 0 | 0.02 | 0.03 | 0.02 | 0 | 0 | 0 | 0 | 0 | 0 |
| 1.65 | 0 | 0.56 | 0.45 | 0.43 | 0 | 0 | 0 | 0 | 0 | 0 |
| 1.75 | 0 | 3.05 | 2.18 | 1.80 | 0 | 0 | 0 | 0 | 0 | 0 |
| 1.85 | 0 | 5.46 | 4.05 | 2.97 | 0 | 0 | 0 | 0 | 0 | 0 |
| 1.95 | 0 | 5.09 | 4.25 | 2.78 | 0 | 0 | 0 | 0 | 0.01 | 0.01 |
| 2.05 | 0 | 3.48 | 3.28 | 2.15 | 0 | 0 | 0.01 | 0.03 | 0.02 | 0.07 |
| 2.15 | 0.02 | 2.02 | 2.14 | 1.45 | 0 | 0.02 | 0.03 | 0.08 | 0.13 | 0.30 |
| 2.25 | 0.09 | 1.13 | 1.37 | 1.09 | 0.01 | 0.08 | 0.13 | 0.24 | 0.33 | 0.73 |
| 2.35 | 0.28 | 0.68 | 0.88 | 0.84 | 0.04 | 0.21 | 0.29 | 0.44 | 0.65 | 1.24 |
| 2.45 | 0.55 | 0.49 | 0.62 | 0.72 | 0.15 | 0.41 | 0.57 | 0.76 | 0.92 | 1.67 |
| 2.55 | 0.96 | 0.37 | 0.49 | 0.67 | 0.30 | 0.70 | 0.85 | 1.06 | 1.22 | 1.84 |
| 2.65 | 1.34 | 0.33 | 0.43 | 0.62 | 0.53 | 1.07 | 1.12 | 1.40 | 1.45 | 1.74 |
| 2.75 | 1.64 | 0.29 | 0.44 | 0.64 | 0.94 | 1.41 | 1.35 | 1.59 | 1.51 | 1.84 |
| 2.85 | 1.82 | 0.30 | 0.44 | 0.67 | 1.21 | 1.61 | 1.49 | 1.80 | 1.55 | 1.68 |
| 2.95 | 1.84 | 0.34 | 0.47 | 0.68 | 1.53 | 1.80 | 1.62 | 1.97 | 1.49 | 1.66 |
| 3.05 | 1.80 | 0.41 | 0.50 | 0.73 | 1.79 | 1.78 | 1.67 | 1.83 | 1.45 | 1.60 |
| 3.15 | 1.69 | 0.45 | 0.56 | 0.74 | 1.82 | 1.76 | 1.62 | 1.83 | 1.47 | 1.46 |
| 3.25 | 1.57 | 0.51 | 0.60 | 0.81 | 1.88 | 1.71 | 1.58 | 1.62 | 1.40 | 1.39 |
| 3.35 | 1.43 | 0.58 | 0.67 | 0.85 | 1.90 | 1.69 | 1.48 | 1.56 | 1.26 | 1.21 |
| 3.45 | 1.36 | 0.67 | 0.75 | 0.89 | 1.81 | 1.61 | 1.38 | 1.35 | 1.22 | 1.12 |
| 3.55 | 1.24 | 0.76 | 0.83 | 0.92 | 1.72 | 1.41 | 1.26 | 1.33 | 1.13 | 1.10 |
| 3.65 | 1.13 | 0.84 | 0.87 | 0.93 | 1.43 | 1.24 | 1.13 | 1.18 | 1.03 | 1.04 |
| 3.75 | 1.04 | 0.92 | 0.95 | 0.99 | 1.15 | 1.07 | 0.99 | 1.07 | 0.97 | 0.90 |
| 3.85 | 0.94 | 1.01 | 1.00 | 1.01 | 1.02 | 0.94 | 0.90 | 0.98 | 0.88 | 0.90 |
| 3.95 | 0.83 | 1.11 | 1.08 | 1.08 | 0.85 | 0.80 | 0.84 | 0.81 | 0.86 | 0.86 |
| 4.05 | 0.76 | 1.18 | 1.17 | 1.11 | 0.70 | 0.72 | 0.78 | 0.71 | 0.74 | 0.81 |
| 4.15 | 0.72 | 1.28 | 1.23 | 1.13 | 0.62 | 0.65 | 0.78 | 0.70 | 0.75 | 0.85 |
| 4.25 | 0.68 | 1.34 | 1.29 | 1.18 | 0.64 | 0.62 | 0.71 | 0.70 | 0.77 | 0.83 |
| 4.35 | 0.67 | 1.37 | 1.30 | 1.18 | 0.65 | 0.65 | 0.72 | 0.72 | 0.75 | 0.81 |
| 4.45 | 0.68 | 1.39 | 1.33 | 1.21 | 0.62 | 0.62 | 0.73 | 0.72 | 0.79 | 0.88 |
| 4.55 | 0.70 | 1.38 | 1.30 | 1.18 | 0.67 | 0.66 | 0.75 | 0.69 | 0.80 | 0.86 |
| 4.65 | 0.74 | 1.34 | 1.27 | 1.16 | 0.73 | 0.68 | 0.81 | 0.77 | 0.86 | 0.88 |
| 4.75 | 0.79 | 1.27 | 1.20 | 1.13 | 0.75 | 0.74 | 0.84 | 0.81 | 0.89 | 0.95 |
| 4.85 | 0.86 | 1.19 | 1.15 | 1.07 | 0.79 | 0.79 | 0.91 | 0.90 | 0.94 | 0.94 |
| 4.95 | 0.91 | 1.11 | 1.06 | 1.03 | 0.90 | 0.87 | 0.91 | 0.94 | 0.98 | 1.00 |
| 5.05 | 0.98 | 1.04 | 1.02 | 0.98 | 0.98 | 0.93 | 0.94 | 0.99 | 1.03 | 1.01 |
| 5.15 | 1.03 | 0.96 | 0.97 | 0.95 | 1.06 | 0.95 | 1.00 | 1.05 | 1.07 | 1.02 |
| 5.25 | 1.08 | 0.91 | 0.90 | 0.93 | 1.10 | 1.03 | 1.04 | 1.07 | 1.07 | 1.05 |
| 5.35 | 1.12 | 0.87 | 0.89 | 0.88 | 1.13 | 1.08 | 1.11 | 1.16 | 1.12 | 1.08 |
| 5.45 | 1.15 | 0.83 | 0.85 | 0.88 | 1.16 | 1.12 | 1.10 | 1.14 | 1.12 | 1.06 |
| 5.55 | 1.18 | 0.80 | 0.81 | 0.89 | 1.23 | 1.16 | 1.14 | 1.19 | 1.17 | 1.09 |
| 5.65 | 1.18 | 0.79 | 0.81 | 0.88 | 1.23 | 1.16 | 1.12 | 1.17 | 1.14 | 1.08 |
| 5.75 | 1.18 | 0.81 | 0.81 | 0.90 | 1.30 | 1.19 | 1.16 | 1.22 | 1.15 | 1.09 |
| 5.85 | 1.16 | 0.81 | 0.82 | 0.89 | 1.26 | 1.20 | 1.11 | 1.18 | 1.14 | 1.09 |
| 5.95 | 1.16 | 0.83 | 0.86 | 0.92 | 1.23 | 1.13 | 1.10 | 1.15 | 1.13 | 1.00 |

At 2330 K:

| r (Å) | O–O | O–Fe | O–Ni | O–Cu | Fe–Fe | Fe–Ni | Fe–Cu | Ni–Ni | Ni–Cu | Cu–Cu |
| --- | --- | --- | --- | --- | --- | --- | --- | --- | --- | --- |
| 1.55 | 0 | 0.06 | 0.08 | 0.03 | 0 | 0 | 0 | 0 | 0 | 0 |
| 1.65 | 0 | 0.76 | 0.70 | 0.51 | 0 | 0 | 0 | 0 | 0 | 0 |
| 1.75 | 0 | 3.24 | 2.47 | 1.87 | 0 | 0 | 0 | 0 | 0 | 0 |
| 1.85 | 0 | 5.25 | 4.04 | 2.93 | 0 | 0 | 0 | 0 | 0 | 0 |
| 1.95 | 0 | 4.87 | 4.02 | 2.77 | 0 | 0 | 0 | 0 | 0 | 0.02 |
| 2.05 | 0.01 | 3.36 | 3.08 | 2.14 | 0 | 0.01 | 0 | 0.04 | 0.05 | 0.09 |
| 2.15 | 0.05 | 2.02 | 1.97 | 1.48 | 0.01 | 0.06 | 0.07 | 0.15 | 0.18 | 0.34 |
| 2.25 | 0.13 | 1.19 | 1.26 | 1.11 | 0.02 | 0.14 | 0.18 | 0.28 | 0.37 | 0.69 |
| 2.35 | 0.32 | 0.77 | 0.85 | 0.89 | 0.07 | 0.26 | 0.38 | 0.56 | 0.68 | 1.14 |
| 2.45 | 0.60 | 0.55 | 0.63 | 0.77 | 0.18 | 0.53 | 0.57 | 0.77 | 0.98 | 1.54 |
| 2.55 | 0.95 | 0.42 | 0.53 | 0.67 | 0.37 | 0.77 | 0.92 | 1.13 | 1.18 | 1.74 |
| 2.65 | 1.30 | 0.36 | 0.49 | 0.65 | 0.60 | 1.12 | 1.11 | 1.30 | 1.32 | 1.70 |
| 2.75 | 1.57 | 0.34 | 0.46 | 0.64 | 1.01 | 1.35 | 1.38 | 1.56 | 1.45 | 1.67 |
| 2.85 | 1.73 | 0.34 | 0.49 | 0.65 | 1.22 | 1.53 | 1.43 | 1.69 | 1.46 | 1.55 |
| 2.95 | 1.78 | 0.35 | 0.50 | 0.71 | 1.55 | 1.73 | 1.59 | 1.70 | 1.54 | 1.62 |
| 3.05 | 1.76 | 0.40 | 0.53 | 0.72 | 1.59 | 1.74 | 1.58 | 1.73 | 1.50 | 1.47 |
| 3.15 | 1.65 | 0.46 | 0.59 | 0.76 | 1.75 | 1.76 | 1.58 | 1.60 | 1.46 | 1.35 |
| 3.25 | 1.53 | 0.50 | 0.62 | 0.80 | 1.65 | 1.76 | 1.55 | 1.53 | 1.42 | 1.25 |
| 3.35 | 1.44 | 0.59 | 0.70 | 0.81 | 1.84 | 1.62 | 1.46 | 1.48 | 1.28 | 1.24 |
| 3.45 | 1.35 | 0.67 | 0.76 | 0.87 | 1.71 | 1.58 | 1.44 | 1.36 | 1.18 | 1.16 |
| 3.55 | 1.26 | 0.73 | 0.81 | 0.90 | 1.54 | 1.43 | 1.31 | 1.30 | 1.11 | 1.07 |
| 3.65 | 1.14 | 0.84 | 0.88 | 0.92 | 1.37 | 1.26 | 1.18 | 1.09 | 1.03 | 0.98 |
| 3.75 | 1.07 | 0.93 | 0.94 | 0.97 | 1.22 | 1.10 | 1.06 | 1.04 | 1.00 | 0.95 |
| 3.85 | 0.94 | 0.96 | 1.03 | 1.04 | 1.04 | 0.95 | 0.98 | 0.88 | 0.93 | 0.88 |
| 3.95 | 0.85 | 1.08 | 1.09 | 1.07 | 0.84 | 0.84 | 0.90 | 0.80 | 0.84 | 0.80 |
| 4.05 | 0.79 | 1.16 | 1.15 | 1.10 | 0.70 | 0.74 | 0.81 | 0.76 | 0.83 | 0.81 |
| 4.15 | 0.74 | 1.23 | 1.23 | 1.15 | 0.68 | 0.72 | 0.78 | 0.72 | 0.80 | 0.81 |
| 4.25 | 0.70 | 1.28 | 1.26 | 1.18 | 0.62 | 0.69 | 0.80 | 0.74 | 0.77 | 0.82 |
| 4.35 | 0.70 | 1.33 | 1.31 | 1.19 | 0.66 | 0.68 | 0.78 | 0.69 | 0.77 | 0.85 |
| 4.45 | 0.71 | 1.38 | 1.29 | 1.21 | 0.62 | 0.71 | 0.77 | 0.75 | 0.80 | 0.85 |
| 4.55 | 0.72 | 1.36 | 1.28 | 1.20 | 0.64 | 0.71 | 0.80 | 0.76 | 0.82 | 0.89 |
| 4.65 | 0.76 | 1.30 | 1.24 | 1.15 | 0.66 | 0.73 | 0.83 | 0.76 | 0.86 | 0.93 |
| 4.75 | 0.80 | 1.25 | 1.19 | 1.13 | 0.76 | 0.82 | 0.82 | 0.82 | 0.90 | 0.89 |
| 4.85 | 0.85 | 1.20 | 1.14 | 1.07 | 0.80 | 0.82 | 0.88 | 0.88 | 0.90 | 0.91 |
| 4.95 | 0.91 | 1.12 | 1.08 | 1.02 | 0.85 | 0.91 | 0.93 | 0.92 | 0.98 | 1.00 |
| 5.05 | 0.97 | 1.06 | 1.01 | 0.99 | 0.92 | 0.97 | 0.98 | 0.95 | 1.00 | 1.04 |
| 5.15 | 1.00 | 0.98 | 0.96 | 0.96 | 0.98 | 0.99 | 1.00 | 1.01 | 1.04 | 1.00 |
| 5.25 | 1.07 | 0.94 | 0.93 | 0.93 | 1.02 | 1.06 | 1.04 | 1.03 | 1.07 | 1.04 |
| 5.35 | 1.11 | 0.89 | 0.89 | 0.92 | 1.07 | 1.09 | 1.07 | 1.07 | 1.08 | 1.01 |
| 5.45 | 1.16 | 0.84 | 0.86 | 0.91 | 1.16 | 1.12 | 1.09 | 1.11 | 1.09 | 1.08 |
| 5.55 | 1.16 | 0.83 | 0.85 | 0.89 | 1.15 | 1.16 | 1.09 | 1.14 | 1.11 | 1.06 |
| 5.65 | 1.16 | 0.81 | 0.84 | 0.89 | 1.19 | 1.21 | 1.11 | 1.12 | 1.11 | 1.06 |
| 5.75 | 1.15 | 0.82 | 0.86 | 0.89 | 1.20 | 1.17 | 1.13 | 1.12 | 1.10 | 1.06 |
| 5.85 | 1.15 | 0.82 | 0.85 | 0.90 | 1.22 | 1.17 | 1.12 | 1.13 | 1.11 | 1.07 |
| 5.95 | 1.13 | 0.85 | 0.88 | 0.91 | 1.17 | 1.17 | 1.11 | 1.10 | 1.09 | 1.01 |

At 2620 K:

| r (Å) | O–O | O–Fe | O–Ni | O–Cu | Fe–Fe | Fe–Ni | Fe–Cu | Ni–Ni | Ni–Cu | Cu–Cu |
| --- | --- | --- | --- | --- | --- | --- | --- | --- | --- | --- |
| 1.45 | 0 | 0 | 0 | 0 | 0 | 0 | 0 | 0 | 0 | 0 |
| 1.55 | 0 | 0.11 | 0.13 | 0.06 | 0 | 0 | 0 | 0 | 0 | 0 |
| 1.65 | 0 | 1.00 | 1.00 | 0.66 | 0 | 0 | 0 | 0 | 0 | 0 |
| 1.75 | 0 | 3.43 | 2.75 | 1.93 | 0 | 0 | 0 | 0 | 0 | 0 |
| 1.85 | 0 | 5.09 | 3.92 | 2.82 | 0 | 0 | 0 | 0 | 0 | 0 |
| 1.95 | 0 | 4.59 | 3.72 | 2.69 | 0 | 0 | 0 | 0 | 0.01 | 0.02 |
| 2.05 | 0.02 | 3.11 | 2.73 | 2.13 | 0.01 | 0.02 | 0.01 | 0.05 | 0.06 | 0.11 |
| 2.15 | 0.06 | 2.03 | 1.88 | 1.56 | 0.01 | 0.09 | 0.08 | 0.14 | 0.20 | 0.35 |
| 2.25 | 0.17 | 1.27 | 1.26 | 1.12 | 0.05 | 0.20 | 0.23 | 0.37 | 0.50 | 0.70 |
| 2.35 | 0.40 | 0.83 | 0.89 | 0.93 | 0.12 | 0.39 | 0.46 | 0.62 | 0.80 | 1.04 |
| 2.45 | 0.65 | 0.60 | 0.69 | 0.78 | 0.22 | 0.59 | 0.69 | 0.89 | 1.00 | 1.40 |
| 2.55 | 0.95 | 0.47 | 0.56 | 0.75 | 0.40 | 0.81 | 0.98 | 1.08 | 1.32 | 1.59 |
| 2.65 | 1.27 | 0.41 | 0.53 | 0.69 | 0.69 | 1.14 | 1.14 | 1.30 | 1.31 | 1.55 |
| 2.75 | 1.51 | 0.39 | 0.49 | 0.64 | 0.98 | 1.32 | 1.29 | 1.46 | 1.41 | 1.53 |
| 2.85 | 1.62 | 0.39 | 0.50 | 0.66 | 1.24 | 1.51 | 1.42 | 1.61 | 1.49 | 1.49 |
| 2.95 | 1.67 | 0.39 | 0.51 | 0.72 | 1.45 | 1.62 | 1.52 | 1.51 | 1.55 | 1.46 |
| 3.05 | 1.65 | 0.44 | 0.58 | 0.71 | 1.65 | 1.65 | 1.48 | 1.59 | 1.43 | 1.45 |
| 3.15 | 1.61 | 0.47 | 0.61 | 0.76 | 1.75 | 1.70 | 1.57 | 1.53 | 1.37 | 1.33 |
| 3.25 | 1.51 | 0.54 | 0.65 | 0.78 | 1.72 | 1.61 | 1.46 | 1.46 | 1.46 | 1.28 |
| 3.35 | 1.45 | 0.59 | 0.70 | 0.81 | 1.67 | 1.53 | 1.45 | 1.37 | 1.35 | 1.15 |
| 3.45 | 1.35 | 0.65 | 0.75 | 0.86 | 1.61 | 1.46 | 1.35 | 1.28 | 1.22 | 1.10 |
| 3.55 | 1.30 | 0.75 | 0.80 | 0.90 | 1.57 | 1.41 | 1.22 | 1.17 | 1.17 | 1.08 |
| 3.65 | 1.18 | 0.81 | 0.88 | 0.93 | 1.41 | 1.25 | 1.16 | 1.11 | 1.08 | 1.01 |
| 3.75 | 1.08 | 0.90 | 0.95 | 0.97 | 1.14 | 1.09 | 1.09 | 0.98 | 1.02 | 0.95 |
| 3.85 | 0.97 | 0.99 | 1.00 | 1.00 | 0.99 | 0.96 | 0.97 | 0.91 | 0.91 | 0.92 |
| 3.95 | 0.88 | 1.06 | 1.08 | 1.07 | 0.91 | 0.86 | 0.91 | 0.85 | 0.91 | 0.86 |
| 4.05 | 0.83 | 1.16 | 1.12 | 1.10 | 0.80 | 0.81 | 0.87 | 0.78 | 0.85 | 0.83 |
| 4.15 | 0.77 | 1.21 | 1.21 | 1.13 | 0.74 | 0.74 | 0.81 | 0.74 | 0.84 | 0.86 |
| 4.25 | 0.74 | 1.27 | 1.24 | 1.15 | 0.68 | 0.73 | 0.83 | 0.75 | 0.81 | 0.83 |
| 4.35 | 0.72 | 1.31 | 1.27 | 1.17 | 0.64 | 0.71 | 0.77 | 0.73 | 0.83 | 0.82 |
| 4.45 | 0.73 | 1.32 | 1.27 | 1.17 | 0.65 | 0.72 | 0.79 | 0.78 | 0.83 | 0.86 |
| 4.55 | 0.76 | 1.30 | 1.25 | 1.18 | 0.69 | 0.75 | 0.81 | 0.80 | 0.87 | 0.91 |
| 4.65 | 0.76 | 1.29 | 1.21 | 1.15 | 0.73 | 0.80 | 0.81 | 0.84 | 0.86 | 0.84 |
| 4.75 | 0.81 | 1.23 | 1.15 | 1.12 | 0.75 | 0.79 | 0.85 | 0.87 | 0.90 | 0.89 |
| 4.85 | 0.85 | 1.19 | 1.13 | 1.09 | 0.83 | 0.85 | 0.91 | 0.88 | 0.95 | 0.90 |
| 4.95 | 0.89 | 1.11 | 1.07 | 1.04 | 0.89 | 0.88 | 0.93 | 0.91 | 0.96 | 0.99 |
| 5.05 | 0.94 | 1.06 | 1.02 | 1.01 | 0.90 | 0.95 | 0.96 | 0.96 | 0.98 | 1.00 |
| 5.15 | 0.99 | 1.01 | 0.97 | 0.98 | 0.98 | 0.98 | 1.01 | 0.99 | 1.01 | 1.04 |
| 5.25 | 1.04 | 0.98 | 0.94 | 0.95 | 1.00 | 1.05 | 1.03 | 1.05 | 1.07 | 1.03 |
| 5.35 | 1.09 | 0.92 | 0.92 | 0.95 | 1.06 | 1.09 | 1.06 | 1.05 | 1.12 | 1.02 |
| 5.45 | 1.10 | 0.88 | 0.88 | 0.93 | 1.17 | 1.10 | 1.07 | 1.13 | 1.10 | 1.09 |
| 5.55 | 1.13 | 0.86 | 0.86 | 0.92 | 1.13 | 1.12 | 1.08 | 1.14 | 1.11 | 1.06 |
| 5.65 | 1.15 | 0.84 | 0.86 | 0.90 | 1.15 | 1.15 | 1.09 | 1.12 | 1.10 | 1.04 |
| 5.75 | 1.14 | 0.84 | 0.87 | 0.90 | 1.17 | 1.13 | 1.09 | 1.10 | 1.12 | 1.03 |
| 5.85 | 1.14 | 0.84 | 0.87 | 0.93 | 1.21 | 1.16 | 1.11 | 1.07 | 1.07 | 1.04 |
| 5.95 | 1.12 | 0.85 | 0.89 | 0.91 | 1.15 | 1.12 | 1.06 | 1.06 | 1.06 | 1.04 |

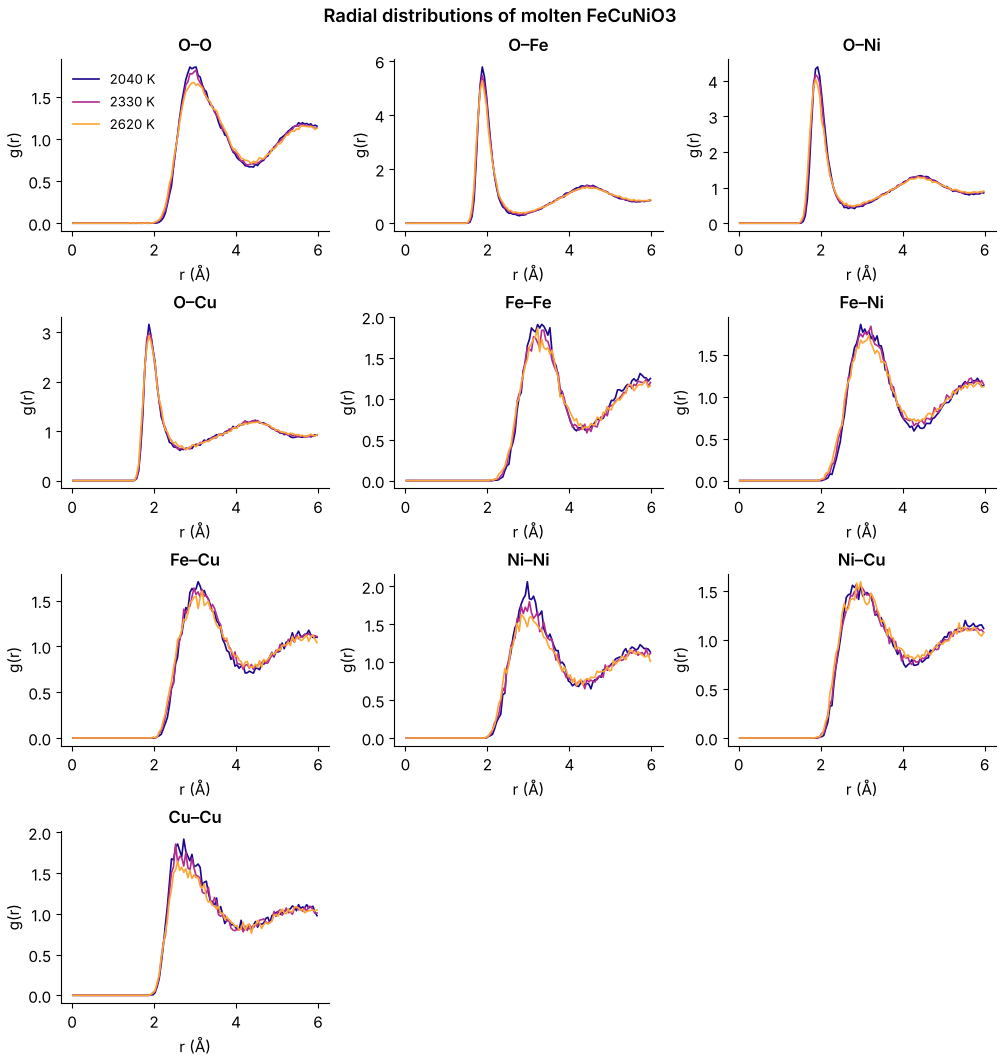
The radial distribution of each pair of elements in molten FeCuNiO3, at 2040, 2330 and 2620 K.

The number of neighbours is the integral of 4πr²ρ g(r) out to the minimum after the first peak, on the finer steps. A peak under 0.8 doesn't count, and a pair is left out unless g(r), smoothed, then falls to under 1 and under 0.6 of the peak within the range gathered.

| T (K) | Pair | Peak (Å) | Height | Minimum (Å) | Of the second round the first | Of the first round the second |
| --- | --- | --- | --- | --- | --- | --- |
| 2040 | O–O | 3.03 | 1.9 | 4.35 | 12.91 | 12.91 |
| 2330 | O–O | 3.03 | 1.8 | 4.35 | 12.56 | 12.56 |
| 2620 | O–O | 2.98 | 1.7 | 4.40 | 12.56 | 12.56 |
| 2040 | O–Fe | 1.88 | 5.8 | 2.80 | 1.51 | 4.54 |
| 2330 | O–Fe | 1.88 | 5.5 | 2.85 | 1.51 | 4.54 |
| 2620 | O–Fe | 1.88 | 5.3 | 2.85 | 1.48 | 4.45 |
| 2040 | O–Ni | 1.93 | 4.4 | 2.75 | 1.39 | 4.18 |
| 2330 | O–Ni | 1.88 | 4.2 | 2.80 | 1.37 | 4.12 |
| 2620 | O–Ni | 1.88 | 4.0 | 2.80 | 1.33 | 3.98 |
| 2040 | O–Cu | 1.88 | 3.2 | 2.70 | 1.09 | 3.27 |
| 2330 | O–Cu | 1.88 | 3.0 | 2.80 | 1.16 | 3.47 |
| 2620 | O–Cu | 1.88 | 2.9 | 2.80 | 1.14 | 3.43 |
| 2040 | Fe–Fe | 3.33 | 1.9 | 4.45 | 4.46 | 4.46 |
| 2330 | Fe–Fe | 3.38 | 1.8 | 4.45 | 4.24 | 4.24 |
| 2620 | Fe–Fe | 3.23 | 1.9 | 4.40 | 4.06 | 4.06 |
| 2040 | Fe–Ni | 2.98 | 1.9 | 4.30 | 4.20 | 4.20 |
| 2330 | Fe–Ni | 3.23 | 1.8 | 4.35 | 4.25 | 4.25 |
| 2620 | Fe–Ni | 3.18 | 1.7 | 4.35 | 4.08 | 4.08 |
| 2040 | Fe–Cu | 3.08 | 1.7 | 4.35 | 4.17 | 4.17 |
| 2330 | Fe–Cu | 2.98 | 1.6 | 4.45 | 4.39 | 4.39 |
| 2620 | Fe–Cu | 3.18 | 1.6 | 4.45 | 4.24 | 4.24 |
| 2040 | Ni–Ni | 2.98 | 2.1 | 4.20 | 4.16 | 4.16 |
| 2330 | Ni–Ni | 3.03 | 1.8 | 4.40 | 4.31 | 4.31 |
| 2620 | Ni–Ni | 3.08 | 1.6 | 4.25 | 3.76 | 3.76 |
| 2040 | Ni–Cu | 2.88 | 1.6 | 4.15 | 3.69 | 3.69 |
| 2330 | Ni–Cu | 2.98 | 1.5 | 4.25 | 3.83 | 3.83 |
| 2620 | Ni–Cu | 2.98 | 1.6 | 4.30 | 3.94 | 3.94 |
| 2040 | Cu–Cu | 2.73 | 1.9 | 4.30 | 4.42 | 4.42 |
| 2330 | Cu–Cu | 2.53 | 1.9 | 4.00 | 3.46 | 3.46 |
| 2620 | Cu–Cu | 2.58 | 1.6 | 4.40 | 4.18 | 4.18 |

## Diffusion

The mean squared displacement of O, in Å²:

| Time (ps) | 2040 K | 2330 K | 2620 K |
| --- | --- | --- | --- |
| 0.1 | 0.58 | 0.72 | 0.91 |
| 0.2 | 1.00 | 1.28 | 1.67 |
| 0.3 | 1.36 | 1.79 | 2.41 |
| 0.4 | 1.70 | 2.27 | 3.12 |
| 0.7 | 2.66 | 3.69 | 5.23 |
| 1.2 | 4.18 | 6.03 | 8.68 |
| 1.9 | 6.30 | 9.31 | 13.47 |
| 3.1 | 9.98 | 14.98 | 21.87 |
| 5.0 | 15.76 | 23.58 | 35.48 |
| 7.5 | 23.18 | 34.90 | 53.65 |
| 10.0 | 30.74 | 46.37 | 71.88 |
| 12.5 | 37.89 | 58.15 | 90.41 |
| 15.0 | 45.13 | 69.81 | 109.14 |
| 17.5 | 52.40 | 81.23 | 127.90 |
| 20.0 | 59.25 | 92.01 | 147.96 |

The mean squared displacement of Fe, in Å²:

| Time (ps) | 2040 K | 2330 K | 2620 K |
| --- | --- | --- | --- |
| 0.1 | 0.39 | 0.46 | 0.56 |
| 0.2 | 0.72 | 0.90 | 1.16 |
| 0.3 | 0.99 | 1.29 | 1.72 |
| 0.4 | 1.25 | 1.67 | 2.27 |
| 0.7 | 1.99 | 2.74 | 3.92 |
| 1.2 | 3.19 | 4.51 | 6.65 |
| 1.9 | 4.89 | 6.96 | 10.44 |
| 3.1 | 7.82 | 11.09 | 16.97 |
| 5.0 | 12.42 | 17.74 | 27.21 |
| 7.5 | 18.37 | 26.62 | 40.95 |
| 10.0 | 24.41 | 35.95 | 54.51 |
| 12.5 | 30.90 | 44.50 | 68.29 |
| 15.0 | 36.58 | 54.12 | 82.42 |
| 17.5 | 42.67 | 63.45 | 97.41 |
| 20.0 | 49.02 | 74.17 | 112.17 |

The mean squared displacement of Ni, in Å²:

| Time (ps) | 2040 K | 2330 K | 2620 K |
| --- | --- | --- | --- |
| 0.1 | 0.46 | 0.54 | 0.66 |
| 0.2 | 0.94 | 1.16 | 1.50 |
| 0.3 | 1.33 | 1.70 | 2.27 |
| 0.4 | 1.68 | 2.22 | 3.01 |
| 0.7 | 2.70 | 3.72 | 5.18 |
| 1.2 | 4.35 | 6.18 | 8.80 |
| 1.9 | 6.66 | 9.59 | 13.91 |
| 3.1 | 10.39 | 15.33 | 22.67 |
| 5.0 | 16.46 | 24.05 | 36.37 |
| 7.5 | 24.73 | 35.49 | 53.77 |
| 10.0 | 33.13 | 47.11 | 71.18 |
| 12.5 | 41.72 | 57.87 | 88.41 |
| 15.0 | 50.12 | 68.87 | 104.81 |
| 17.5 | 58.60 | 79.01 | 121.05 |
| 20.0 | 67.32 | 90.42 | 137.70 |

The mean squared displacement of Cu, in Å²:

| Time (ps) | 2040 K | 2330 K | 2620 K |
| --- | --- | --- | --- |
| 0.1 | 0.53 | 0.61 | 0.71 |
| 0.2 | 1.28 | 1.51 | 1.84 |
| 0.3 | 1.90 | 2.31 | 2.91 |
| 0.4 | 2.44 | 3.04 | 3.95 |
| 0.7 | 3.95 | 5.12 | 7.02 |
| 1.2 | 6.35 | 8.51 | 12.16 |
| 1.9 | 9.68 | 13.27 | 19.31 |
| 3.1 | 15.43 | 21.40 | 31.42 |
| 5.0 | 24.74 | 34.18 | 49.62 |
| 7.5 | 37.13 | 51.04 | 73.21 |
| 10.0 | 50.18 | 68.24 | 95.65 |
| 12.5 | 64.01 | 85.81 | 118.34 |
| 15.0 | 77.81 | 103.03 | 142.04 |
| 17.5 | 91.56 | 118.70 | 164.65 |
| 20.0 | 105.76 | 136.75 | 188.48 |

D is a sixth of the slope between a tenth and four tenths of the run, with an error from resampling the atoms. The table has it in 10⁻⁵ cm²/s, which is a tenth of an Å²/ps.

| Element | 2040 K | 2330 K | 2620 K |
| --- | --- | --- | --- |
| O | 4.84 ± 0.21 | 7.65 ± 0.29 | 12.46 ± 0.50 |
| Fe | 4.06 ± 0.31 | 6.22 ± 0.40 | 9.42 ± 0.60 |
| Ni | 5.65 ± 0.45 | 7.33 ± 0.51 | 11.24 ± 0.88 |
| Cu | 9.04 ± 0.59 | 11.38 ± 0.76 | 15.38 ± 1.13 |

## Ionic conductivity

If the ions moved independently with their nominal charges, σ would be Σ N q² D / (V kT), which is 16.02 S/cm when q is in e, D in Å²/ps, V in Å³ and kT in eV. At 2040 K that is 16.02 × (216 × 2² × 0.4841 + 72 × 2² × 0.4061 + 72 × 2² × 0.5650 + 72 × 2² × 0.9037)/(5512 × 0.1758) = 15.85 S/cm. Ions that are bound in a complex move together and carry less. So the second value uses the growth of the squared total dipole, Σ q r, between 1 and 3 ps, in the place of 6 t Σ N q² D. Its error is from five blocks.

| T (K) | Independent (S/cm) | Dipole's growth over 6 t V (e²/Å ps) | Together (S/cm) |
| --- | --- | --- | --- |
| 2040 | 15.85 ± 0.49 | 1.27e-1 ± 2.96e-2 | 11.54 ± 2.69 |
| 2330 | 19.41 ± 0.54 | 1.89e-1 ± 1.36e-2 | 15.12 ± 1.09 |
| 2620 | 25.66 ± 0.76 | 4.06e-1 ± 6.48e-2 | 28.79 ± 4.60 |

## Viscosity

The viscosity is V/kT times the integral of a shear stress's correlation with itself. Five independent shear stresses were followed, each in two halves of the run, and the error is the standard error of those ten. The table has the integral in mPa s against its upper limit.

| Limit (ps) | 2040 K | 2330 K | 2620 K |
| --- | --- | --- | --- |
| 0.2 | 2.78 ± 0.16 | 2.21 ± 0.15 | 1.74 ± 0.10 |
| 0.4 | 3.36 ± 0.23 | 2.60 ± 0.19 | 1.76 ± 0.15 |
| 0.6 | 3.52 ± 0.31 | 2.77 ± 0.24 | 1.73 ± 0.17 |
| 0.8 | 3.68 ± 0.34 | 2.65 ± 0.22 | 1.74 ± 0.21 |
| 1.0 | 3.88 ± 0.36 | 2.56 ± 0.26 | 1.69 ± 0.23 |
| 1.2 | 3.91 ± 0.42 | 2.51 ± 0.26 | 1.68 ± 0.26 |
| 1.4 | 3.64 ± 0.49 | 2.42 ± 0.24 | 1.55 ± 0.29 |
| 1.6 | 3.52 ± 0.53 | 2.43 ± 0.24 | 1.42 ± 0.31 |
| 1.8 | 3.57 ± 0.51 | 2.37 ± 0.21 | 1.42 ± 0.32 |
| 2.0 | 3.62 ± 0.53 | 2.35 ± 0.23 | 1.42 ± 0.33 |
| 2.2 | 3.68 ± 0.61 | 2.43 ± 0.26 | 1.47 ± 0.37 |
| 2.4 | 3.60 ± 0.63 | 2.50 ± 0.28 | 1.52 ± 0.34 |
| 2.6 | 3.52 ± 0.67 | 2.68 ± 0.29 | 1.50 ± 0.37 |
| 2.8 | 3.46 ± 0.68 | 2.69 ± 0.32 | 1.34 ± 0.37 |
| 3.0 | 3.30 ± 0.65 | 2.62 ± 0.34 | 1.27 ± 0.38 |
| 3.2 | 3.14 ± 0.55 | 2.49 ± 0.37 | 1.27 ± 0.39 |
| 3.4 | 2.84 ± 0.53 | 2.25 ± 0.39 | 1.43 ± 0.37 |
| 3.6 | 2.54 ± 0.48 | 2.10 ± 0.39 | 1.50 ± 0.41 |
| 3.8 | 2.43 ± 0.45 | 1.81 ± 0.38 | 1.48 ± 0.42 |
| 4.0 | 2.22 ± 0.45 | 1.47 ± 0.42 | 1.29 ± 0.44 |

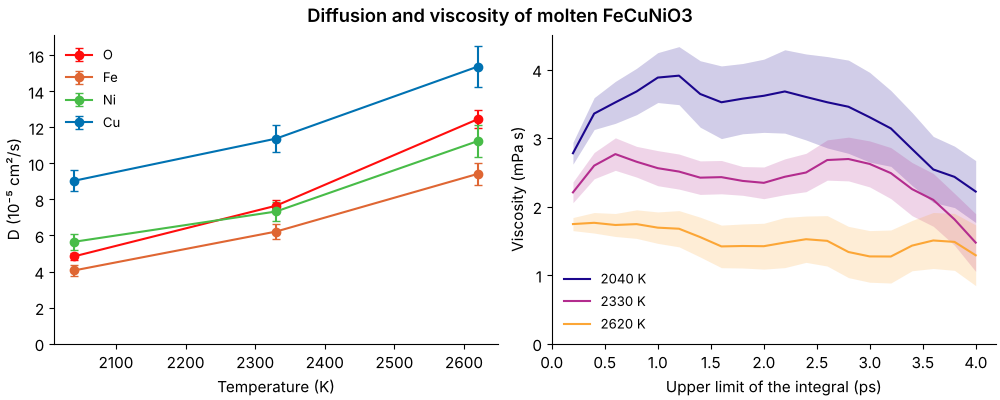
Each element's diffusion coefficient in molten FeCuNiO3 against temperature (left), and the Green–Kubo integral of its shear stress with its standard error (right). Its noise grows with the limit, so a viscosity is read from the first stretch that rises by under 15%, if there is one, and leaves out any later drift.

Noise grows with the limit, so the value taken is the mean over the first stretch, from 0.6, 1, 1.4 or 2 ps to twice that, in which the integral rises by under 15%. Half that stretch's change is added to its error in quadrature. Failing such a stretch the last is used, and gives only a lower limit if the rise is larger than the error. At 2040 K it is 3.75 ± 0.41 mPa s, from 0.6 to 1.2 ps. At 2330 K it is 2.62 ± 0.27 mPa s, from 0.6 to 1.2 ps. At 2620 K it is 1.71 ± 0.22 mPa s, from 0.6 to 1.2 ps.
